# The electronic structure of BaEuZnBr6, state by state (part 1 of 2)

The nominal charges in BaEuZnBr6 are Ba +2, Eu +2, Zn +2 and Br -1. A search with a learned interatomic potential found its low states, of which a few were chosen to stand for the rest. The states were relaxed in DFT (VASP 6.6.1, r²SCAN+rVV10, PAW, a cutoff of 600 eV, no spin-orbit coupling and no U), keeping their symmetry. They were picked by the potential's energies, as the lowest states of the close polymorphs and of some unlike ones, with samples of the orderings, so some low states are left out. The relaxations used a coarser k-mesh than the final energies and bands. Spins started parallel, so other magnetic orders weren't tried here. A structure is given by its space group, its conventional cell in Å and degrees, and one atom of each site, with its Wyckoff position and fractional coordinates. Wave vectors and meshes refer to the primitive cell that was calculated, which isn't always the one printed. An atom's neighbours are those within 1.2 times the distance of its nearest, with each distance scaled by the two atoms' covalent radii, and any within the sum of those radii.

D-a, an ordered state, assigned to no polymorph, has 54 atoms in the cell that was calculated.
Relaxed:
P1; a 7.814, b 9.572, c 23.760, α 91.4, β 97.0, γ 93.5
Ba 0.072 0.676 0.149
Ba 0.590 0.686 0.264
Ba 0.866 0.216 0.571
Ba 0.480 0.642 0.608
Ba 0.982 0.697 0.925
Ba 0.456 0.208 0.927
Eu 0.550 0.206 0.154
Eu 0.048 0.183 0.244
Eu 0.980 0.742 0.509
Eu 0.325 0.297 0.448
Eu 0.271 0.884 0.760
Eu 0.783 0.380 0.766
Zn 0.866 0.297 0.036
Zn 0.528 0.798 0.038
Zn 0.144 0.828 0.369
Zn 0.729 0.287 0.368
Zn 0.772 0.906 0.770
Zn 0.273 0.396 0.767
Br 0.590 0.392 0.045
Br 0.840 0.807 0.039
Br 0.092 0.475 0.032
Br 0.857 0.143 0.955
Br 0.409 0.027 0.042
Br 0.398 0.677 0.954
Br 0.471 0.684 0.124
Br 0.303 0.398 0.200
Br 0.852 0.885 0.211
Br 0.908 0.152 0.117
Br 0.301 0.987 0.193
Br 0.814 0.452 0.209
Br 0.194 0.684 0.289
Br 0.238 0.066 0.351
Br 0.015 0.395 0.370
Br 0.842 0.802 0.384
Br 0.682 0.137 0.283
Br 0.508 0.452 0.358
Br 0.685 0.499 0.513
Br 0.153 0.063 0.511
Br 0.659 0.140 0.444
Br 0.313 0.737 0.450
Br 0.160 0.457 0.537
Br 0.703 0.894 0.554
Br 0.460 0.598 0.752
Br 0.129 0.789 0.634
Br 0.067 0.407 0.684
Br 0.964 0.093 0.744
Br 0.561 0.924 0.689
Br 0.584 0.331 0.649
Br 0.446 0.195 0.782
Br 0.136 0.402 0.853
Br 0.938 0.695 0.773
Br 0.173 0.966 0.876
Br 0.630 0.894 0.853
Br 0.689 0.462 0.881
Ba has 7 or 8 Br at 3.12–3.86 Å (uncounted ones from 3.95); Eu has 7 or 8 Br at 2.97–3.61 Å; Zn has 4 Br at 2.37–2.47 Å.
By those neighbours, the Ba polyhedra share corners, edges and faces with one another and form sheets; the Eu polyhedra share corners, edges and faces with one another and form sheets; no two Zn share an anion. All the bonds between cations and anions together form a three-dimensional network.
Volume 32.59 Å³/atom. Energy +40.7 meV/atom above DFT's lowest, where the learned potential had +46.7 above its own lowest of these.
On the final k-mesh, 3×3×1, the largest force is 0.024 eV/Å.
The gap is 0.67 eV, and direct to within 0.005 eV.
The valence top lies at k = (-0.333, 0.333, 0.000) in the calculated cell's axes in the up spin, and is 99% Eu f. Its inverse masses along x, y and z are 0.01, 0.02 and 0.00 per electron mass.
The conduction bottom lies at k = (0.000, 0.000, 0.000) in the calculated cell's axes in the up spin, and is 34% Zn s, 27% Br s, 21% Br p, 8% Eu d and 3% Br d. Its inverse masses along x, y and z are 2.25, 2.00 and 1.43 per electron mass.
The net moment's size is 42.00 μB for the 54 atoms, with Eu 6.53 in the atoms' spheres.
The relaxation and the bands in r²SCAN+rVV10 took 433.07 CPU core-hours.

D-b, an ordered state, assigned to no polymorph, has 54 atoms in the cell that was calculated.
Relaxed:
P1; a 7.910, b 9.637, c 23.533, α 92.4, β 96.5, γ 95.2
Ba 0.600 0.673 0.260
Ba 0.059 0.201 0.246
Ba 0.857 0.217 0.568
Ba 0.477 0.640 0.609
Ba 0.779 0.368 0.769
Ba 0.456 0.211 0.927
Eu 0.552 0.212 0.148
Eu 0.088 0.696 0.150
Eu 0.983 0.743 0.509
Eu 0.325 0.293 0.449
Eu 0.267 0.878 0.765
Eu 0.013 0.681 0.933
Zn 0.859 0.308 0.036
Zn 0.547 0.800 0.036
Zn 0.145 0.817 0.367
Zn 0.718 0.282 0.365
Zn 0.768 0.902 0.774
Zn 0.265 0.398 0.769
Br 0.587 0.400 0.045
Br 0.856 0.802 0.036
Br 0.089 0.490 0.039
Br 0.855 0.162 0.951
Br 0.429 0.026 0.037
Br 0.394 0.673 0.955
Br 0.465 0.702 0.122
Br 0.319 0.413 0.190
Br 0.866 0.877 0.209
Br 0.898 0.150 0.112
Br 0.292 0.994 0.184
Br 0.830 0.467 0.198
Br 0.206 0.684 0.284
Br 0.238 0.058 0.354
Br 0.007 0.390 0.372
Br 0.846 0.788 0.383
Br 0.666 0.138 0.277
Br 0.497 0.440 0.354
Br 0.678 0.497 0.511
Br 0.150 0.062 0.513
Br 0.651 0.135 0.441
Br 0.310 0.735 0.449
Br 0.152 0.459 0.535
Br 0.706 0.890 0.554
Br 0.457 0.598 0.755
Br 0.132 0.781 0.636
Br 0.072 0.399 0.683
Br 0.973 0.080 0.747
Br 0.559 0.923 0.692
Br 0.570 0.326 0.644
Br 0.421 0.194 0.783
Br 0.142 0.409 0.858
Br 0.931 0.696 0.776
Br 0.160 0.951 0.884
Br 0.612 0.905 0.854
Br 0.701 0.486 0.890
Ba has 7 or 8 Br at 3.12–3.72 Å; Eu has 6 to 8 Br at 2.98–3.52 Å; Zn has 4 Br at 2.37–2.46 Å.
By those neighbours, the Ba polyhedra share corners and edges with one another and form sheets; the Eu polyhedra share corners and edges with one another and form sheets; no two Zn share an anion. All the bonds between cations and anions together form a three-dimensional network.
Volume 32.82 Å³/atom. Energy +47.0 meV/atom above DFT's lowest, where the learned potential had +51.8 above its own lowest of these.
On the final k-mesh, 3×3×1, the largest force is 0.015 eV/Å.
The gap is 0.61 eV, and direct to within 0.005 eV.
The valence top lies at k = (0.333, 0.333, 0.000) in the calculated cell's axes in the up spin, and is 99% Eu f. Its inverse masses along x, y and z are 0.01, 0.01 and 0.00 per electron mass.
The conduction bottom lies at k = (0.000, 0.000, 0.000) in the calculated cell's axes in the up spin, and is 36% Zn s, 26% Br s, 21% Br p, 4% Eu d and 3% Br d. Its inverse masses along x, y and z are 2.16, 1.98 and 1.68 per electron mass.
The net moment's size is 42.00 μB for the 54 atoms, with Eu 6.52 to 6.54 in the atoms' spheres.
The relaxation and the bands in r²SCAN+rVV10 took 318.88 CPU core-hours.

F1-1, one ordering of polymorph F1, has 54 atoms in the cell that was calculated.
Its relaxation, from the learned potential's structure, with the volume in Å³/atom, the pressure in GPa, the largest force in eV/Å and the energy in meV/atom above the last step's:
32.241 +0.18 0.068 +0.41
32.890 -0.32 0.068 +0.93
32.402 -0.02 0.016 0.00
Relaxed:
P1; a 10.526, b 11.917, c 16.793, α 94.5, β 108.1, γ 115.6
Ba 0.769 0.682 0.610
Ba 0.270 0.681 0.610
Ba 0.889 0.311 0.719
Ba 0.441 0.682 0.953
Ba 0.938 0.678 0.953
Ba 0.390 0.315 0.718
Eu 0.232 0.322 0.383
Eu 0.734 0.323 0.382
Eu 0.570 0.321 0.059
Eu 0.092 0.671 0.278
Eu 0.592 0.672 0.279
Eu 0.069 0.321 0.058
Zn 0.321 0.062 0.503
Zn 0.672 0.935 0.485
Zn 0.994 0.065 0.849
Zn 0.345 0.938 0.826
Zn 0.660 0.066 0.179
Zn 0.010 0.938 0.162
Br 0.419 0.497 0.579
Br 0.563 0.489 0.402
Br 0.087 0.493 0.413
Br 0.902 0.495 0.571
Br 0.863 0.149 0.318
Br 0.146 0.863 0.684
Br 0.138 0.170 0.197
Br 0.862 0.835 0.808
Br 0.406 0.149 0.394
Br 0.610 0.869 0.606
Br 0.158 0.152 0.514
Br 0.830 0.844 0.464
Br 0.094 0.496 0.929
Br 0.239 0.498 0.747
Br 0.754 0.498 0.753
Br 0.576 0.495 0.920
Br 0.511 0.129 0.648
Br 0.816 0.868 0.019
Br 0.799 0.165 0.519
Br 0.529 0.834 0.147
Br 0.056 0.131 0.728
Br 0.271 0.864 0.942
Br 0.835 0.154 0.869
Br 0.506 0.850 0.810
Br 0.762 0.505 0.258
Br 0.904 0.488 0.085
Br 0.427 0.492 0.096
Br 0.237 0.501 0.244
Br 0.200 0.152 0.988
Br 0.460 0.841 0.348
Br 0.475 0.168 0.868
Br 0.187 0.831 0.463
Br 0.733 0.143 0.064
Br 0.920 0.847 0.268
Br 0.500 0.159 0.193
Br 0.173 0.846 0.153
Ba has 8 Br at 3.21–3.45 Å; Eu has 8 Br at 3.06–3.30 Å; Zn has 4 Br at 2.39–2.44 Å.
By those neighbours, the Ba polyhedra share edges with one another and form chains; the Eu polyhedra share edges with one another and form chains; no two Zn share an anion. All the bonds between cations and anions together form a three-dimensional network.

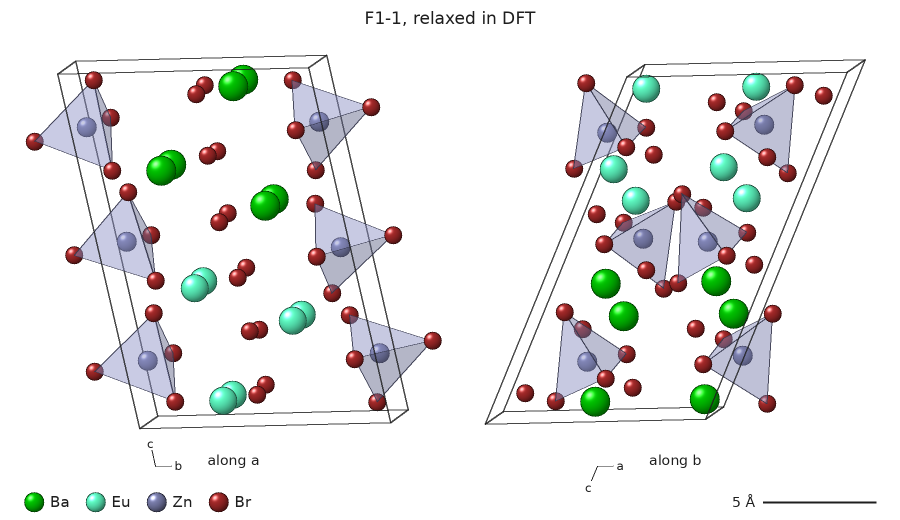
F1-1, relaxed in DFT, seen along a (left) and along b (right), with its conventional cell outlined. Polyhedra are drawn round Zn, and the bonds of Ba and Eu are left out.

Volume 32.40 Å³/atom. Energy +0.3 meV/atom above DFT's lowest, where the learned potential had 0.0 above its own lowest of these.
On the final k-mesh, 3×3×2, the largest force is 0.015 eV/Å.
The gap is 0.98 eV, and direct to within 0.005 eV.
The valence top lies at k = (0.000, 0.333, 0.000) in the calculated cell's axes in the up spin, and is 98% Eu f. Its inverse masses along x, y and z are 0.04, 0.01 and 0.00 per electron mass.
The conduction bottom lies at k = (0.000, 0.000, 0.000) in the calculated cell's axes in the up spin, and is 40% Zn s, 28% Br s, 17% Br p, 4% Br d and 3% Eu d. Its inverse masses along x, y and z are 1.90, 2.52 and 2.48 per electron mass.
The net moment's size is 42.00 μB for the 54 atoms, with Eu 6.54 in the atoms' spheres.
The relaxation and the bands in r²SCAN+rVV10 took 16415 s on 60 CPU cores (Intel(R) Xeon(R) Processor).
The density of states per eV and atom, smeared by 0.1 eV, against the energy in eV from the valence top. An orbital's share counts only what lies in the atoms' spheres. Energies with no states are left out. Columns: total, Zn s, Br p, Ba d, Eu d, Eu f, up, down.
-7.6: 0.01 0.00 0.00 0.00 0.00 0.00 0.01 0.00
-7.4: 0.33 0.06 0.12 0.00 0.00 0.00 0.17 0.15
-7.2: 0.67 0.12 0.25 0.00 0.00 0.00 0.33 0.34
-7.0: 0.10 0.02 0.04 0.00 0.00 0.00 0.05 0.06
-6.2: 0.09 0.00 0.04 0.00 0.00 0.00 0.06 0.03
-6.0: 0.55 0.00 0.25 0.00 0.00 0.00 0.30 0.25
-5.8: 1.11 0.00 0.52 0.00 0.00 0.00 0.57 0.55
-5.6: 1.24 0.00 0.59 0.00 0.00 0.00 0.63 0.61
-5.4: 1.33 0.00 0.65 0.00 0.00 0.00 0.66 0.67
-5.2: 1.45 0.00 0.72 0.00 0.01 0.00 0.72 0.73
-5.0: 1.45 0.00 0.74 0.00 0.01 0.00 0.72 0.73
-4.8: 1.37 0.00 0.72 0.00 0.00 0.00 0.68 0.69
-4.6: 1.40 0.00 0.76 0.00 0.00 0.00 0.70 0.70
-4.4: 1.46 0.00 0.82 0.00 0.00 0.00 0.72 0.74
-4.2: 1.64 0.00 0.95 0.00 0.00 0.00 0.82 0.82
-4.0: 1.80 0.00 1.07 0.00 0.00 0.00 0.90 0.91
-3.8: 1.90 0.00 1.17 0.00 0.01 0.00 0.95 0.95
-3.6: 1.50 0.00 0.94 0.00 0.00 0.00 0.73 0.77
-3.4: 0.56 0.00 0.35 0.00 0.00 0.00 0.27 0.29
-3.2: 0.04 0.00 0.02 0.00 0.00 0.00 0.02 0.02
-0.4: 0.04 0.00 0.00 0.00 0.00 0.04 0.04 0.00
-0.2: 1.73 0.00 0.00 0.00 0.00 1.66 1.73 0.00
0.0: 2.02 0.00 0.01 0.00 0.00 1.94 2.02 0.00
0.2: 0.07 0.00 0.00 0.00 0.00 0.07 0.07 0.00
1.0: 0.01 0.00 0.00 0.00 0.00 0.00 0.01 0.00
1.2: 0.05 0.01 0.01 0.00 0.00 0.00 0.04 0.01
1.4: 0.14 0.03 0.02 0.00 0.01 0.00 0.08 0.06
1.6: 0.27 0.05 0.03 0.01 0.02 0.00 0.18 0.09
1.8: 0.47 0.08 0.05 0.02 0.03 0.00 0.25 0.21
2.0: 0.61 0.05 0.05 0.03 0.07 0.00 0.40 0.20
2.2: 0.87 0.03 0.05 0.07 0.09 0.00 0.58 0.29
2.4: 0.93 0.02 0.05 0.10 0.09 0.00 0.53 0.40
2.6: 0.86 0.01 0.04 0.09 0.08 0.00 0.44 0.42
2.8: 0.88 0.01 0.03 0.09 0.10 0.00 0.45 0.43
3.0: 0.96 0.01 0.03 0.08 0.14 0.00 0.52 0.45
3.2: 1.03 0.01 0.04 0.10 0.13 0.00 0.49 0.54
3.4: 1.02 0.01 0.05 0.10 0.12 0.00 0.51 0.52
3.6: 1.02 0.01 0.06 0.10 0.11 0.00 0.54 0.48
3.8: 0.98 0.01 0.07 0.10 0.11 0.00 0.51 0.47

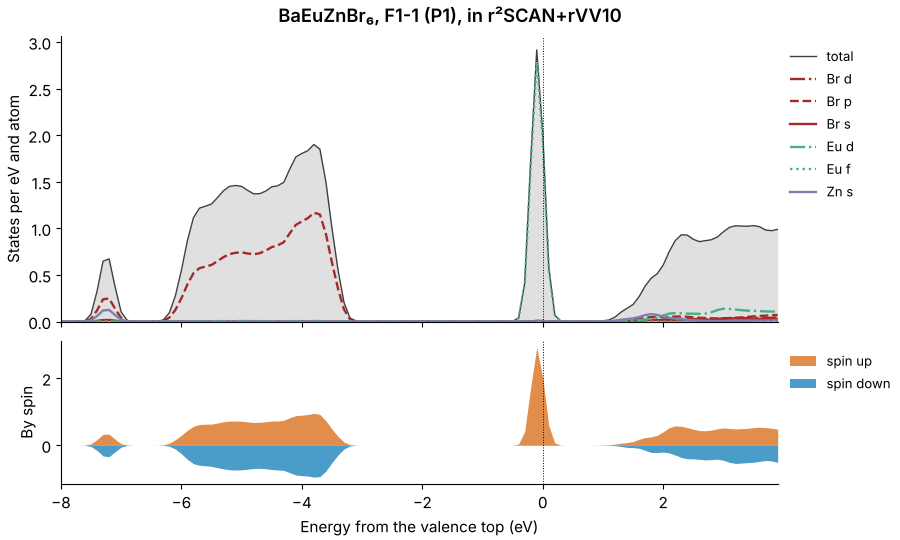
Density of states of F1-1, smeared by 0.1 eV. The gap on the k-mesh is 0.98 eV. The valence top has most weight on Eu f, and the conduction bottom on Zn s. No bands along a path were calculated for this cell of 54 atoms.

F1-SQS, a special quasirandom structure of polymorph F1, has 54 atoms in the cell that was calculated.
Its relaxation, from the learned potential's structure, with the volume in Å³/atom, the pressure in GPa, the largest force in eV/Å and the energy in meV/atom above the last step's:
32.218 +0.17 0.072 +0.39
32.867 -0.33 0.072 +0.95
32.366 +0.01 0.010 0.00
Relaxed:
P1; a 10.502, b 11.914, c 16.839, α 94.8, β 108.2, γ 115.5
Ba 0.773 0.682 0.617
Ba 0.271 0.679 0.617
Ba 0.937 0.679 0.950
Ba 0.221 0.312 0.385
Ba 0.725 0.317 0.383
Ba 0.601 0.682 0.278
Eu 0.902 0.320 0.722
Eu 0.431 0.675 0.946
Eu 0.401 0.322 0.723
Eu 0.567 0.323 0.050
Eu 0.098 0.678 0.280
Eu 0.068 0.325 0.051
Zn 0.325 0.062 0.513
Zn 0.672 0.936 0.492
Zn 0.995 0.071 0.844
Zn 0.352 0.942 0.827
Zn 0.653 0.062 0.168
Zn 0.010 0.937 0.158
Br 0.426 0.497 0.594
Br 0.571 0.497 0.412
Br 0.089 0.502 0.417
Br 0.909 0.495 0.585
Br 0.843 0.127 0.313
Br 0.152 0.868 0.686
Br 0.136 0.167 0.188
Br 0.863 0.840 0.810
Br 0.391 0.133 0.394
Br 0.605 0.866 0.609
Br 0.168 0.154 0.534
Br 0.837 0.851 0.477
Br 0.102 0.502 0.924
Br 0.238 0.491 0.749
Br 0.755 0.488 0.757
Br 0.566 0.499 0.911
Br 0.529 0.147 0.653
Br 0.799 0.852 0.021
Br 0.805 0.167 0.532
Br 0.519 0.830 0.131
Br 0.068 0.146 0.729
Br 0.273 0.859 0.939
Br 0.833 0.162 0.858
Br 0.511 0.846 0.818
Br 0.763 0.504 0.249
Br 0.901 0.489 0.076
Br 0.422 0.492 0.084
Br 0.230 0.501 0.239
Br 0.195 0.149 0.984
Br 0.465 0.854 0.353
Br 0.475 0.173 0.863
Br 0.191 0.831 0.470
Br 0.738 0.146 0.060
Br 0.946 0.864 0.276
Br 0.492 0.155 0.179
Br 0.173 0.844 0.150
Ba has 8 Br at 3.21–3.46 Å; Eu has 8 Br at 3.04–3.38 Å; Zn has 4 Br at 2.39–2.43 Å.
By those neighbours, the Ba polyhedra share edges with one another and form chains; the Eu polyhedra share edges with one another and form chains; no two Zn share an anion. All the bonds between cations and anions together form a three-dimensional network.

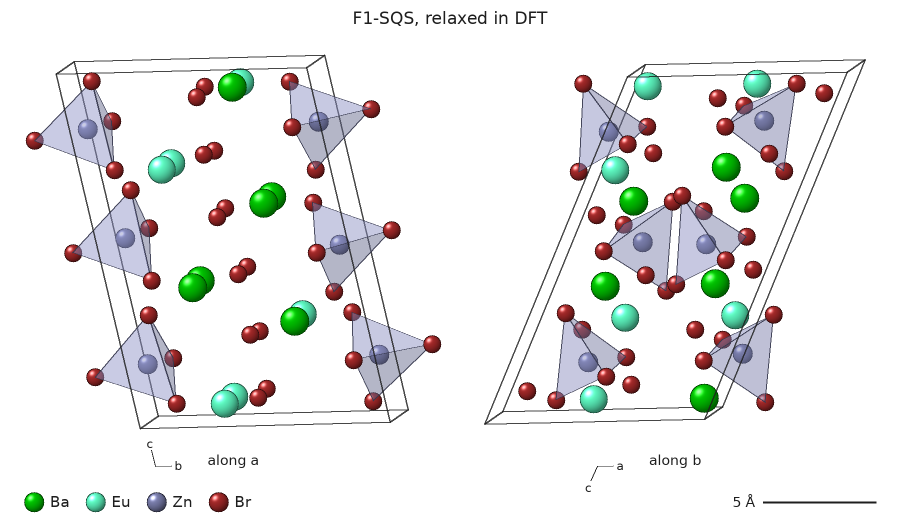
F1-SQS, relaxed in DFT, seen along a (left) and along b (right), with its conventional cell outlined. Polyhedra are drawn round Zn, and the bonds of Ba and Eu are left out.

Volume 32.37 Å³/atom. Energy +0.8 meV/atom above DFT's lowest, where the learned potential had +0.6 above its own lowest of these.
On the final k-mesh, 3×3×2, the largest force is 0.011 eV/Å.
The gap is 1.01 eV, and direct to within 0.005 eV.
The valence top lies at k = (0.000, 0.333, 0.000) in the calculated cell's axes in the up spin, and is 99% Eu f, 2-fold degenerate or nearly so. Its inverse masses along x, y and z, as a mean over those bands, are 0.01, 0.01 and 0.00 per electron mass.
The conduction bottom lies at k = (0.000, 0.000, 0.000) in the calculated cell's axes in the up spin, and is 40% Zn s, 28% Br s, 17% Br p, 4% Br d and 4% Eu d. Its inverse masses along x, y and z are 1.91, 2.56 and 2.52 per electron mass.
The net moment's size is 42.00 μB for the 54 atoms, with Eu 6.54 in the atoms' spheres.
The relaxation and the bands in r²SCAN+rVV10 took 16042 s on 60 CPU cores (Intel(R) Xeon(R) Processor).
The density of states per eV and atom, smeared by 0.1 eV, against the energy in eV from the valence top. An orbital's share counts only what lies in the atoms' spheres. Energies with no states are left out. Columns: total, Zn s, Br p, Ba d, Eu d, Eu f, up, down.
-7.4: 0.20 0.04 0.07 0.00 0.00 0.00 0.11 0.09
-7.2: 0.72 0.13 0.26 0.00 0.00 0.00 0.36 0.36
-7.0: 0.18 0.03 0.07 0.00 0.00 0.00 0.09 0.10
-6.2: 0.05 0.00 0.02 0.00 0.00 0.00 0.03 0.01
-6.0: 0.42 0.00 0.19 0.00 0.00 0.00 0.24 0.19
-5.8: 1.05 0.00 0.49 0.00 0.00 0.00 0.54 0.52
-5.6: 1.20 0.00 0.57 0.00 0.00 0.00 0.61 0.59
-5.4: 1.34 0.00 0.65 0.00 0.00 0.00 0.67 0.67
-5.2: 1.43 0.00 0.71 0.00 0.01 0.00 0.71 0.72
-5.0: 1.44 0.00 0.73 0.00 0.01 0.00 0.71 0.73
-4.8: 1.38 0.00 0.72 0.00 0.01 0.00 0.68 0.69
-4.6: 1.39 0.00 0.75 0.00 0.00 0.00 0.69 0.70
-4.4: 1.44 0.00 0.80 0.00 0.00 0.00 0.72 0.72
-4.2: 1.56 0.00 0.90 0.00 0.00 0.00 0.78 0.78
-4.0: 1.80 0.00 1.07 0.00 0.01 0.00 0.90 0.91
-3.8: 1.91 0.00 1.17 0.00 0.01 0.00 0.95 0.96
-3.6: 1.70 0.00 1.07 0.00 0.00 0.00 0.84 0.87
-3.4: 0.70 0.00 0.45 0.00 0.00 0.00 0.34 0.36
-3.2: 0.08 0.00 0.05 0.00 0.00 0.00 0.04 0.04
-0.4: 0.02 0.00 0.00 0.00 0.00 0.02 0.02 0.00
-0.2: 1.38 0.00 0.00 0.00 0.00 1.32 1.38 0.00
0.0: 2.37 0.00 0.01 0.00 0.00 2.27 2.37 0.00
0.2: 0.10 0.00 0.00 0.00 0.00 0.10 0.10 0.00
1.0: 0.01 0.00 0.00 0.00 0.00 0.00 0.00 0.00
1.2: 0.03 0.01 0.00 0.00 0.00 0.00 0.02 0.01
1.4: 0.13 0.03 0.01 0.00 0.00 0.00 0.08 0.05
1.6: 0.23 0.04 0.02 0.01 0.01 0.00 0.15 0.08
1.8: 0.44 0.08 0.05 0.02 0.03 0.00 0.24 0.20
2.0: 0.53 0.06 0.05 0.02 0.05 0.00 0.34 0.19
2.2: 0.82 0.03 0.05 0.06 0.10 0.00 0.57 0.25
2.4: 0.94 0.02 0.05 0.10 0.09 0.00 0.54 0.40
2.6: 0.88 0.01 0.04 0.10 0.08 0.00 0.46 0.42
2.8: 0.85 0.01 0.04 0.09 0.09 0.00 0.45 0.40
3.0: 0.98 0.01 0.04 0.08 0.14 0.00 0.52 0.46
3.2: 1.01 0.01 0.04 0.09 0.14 0.00 0.49 0.52
3.4: 1.02 0.01 0.05 0.10 0.12 0.00 0.48 0.54
3.6: 1.02 0.01 0.06 0.11 0.11 0.00 0.52 0.50
3.8: 1.03 0.01 0.07 0.11 0.11 0.00 0.55 0.49

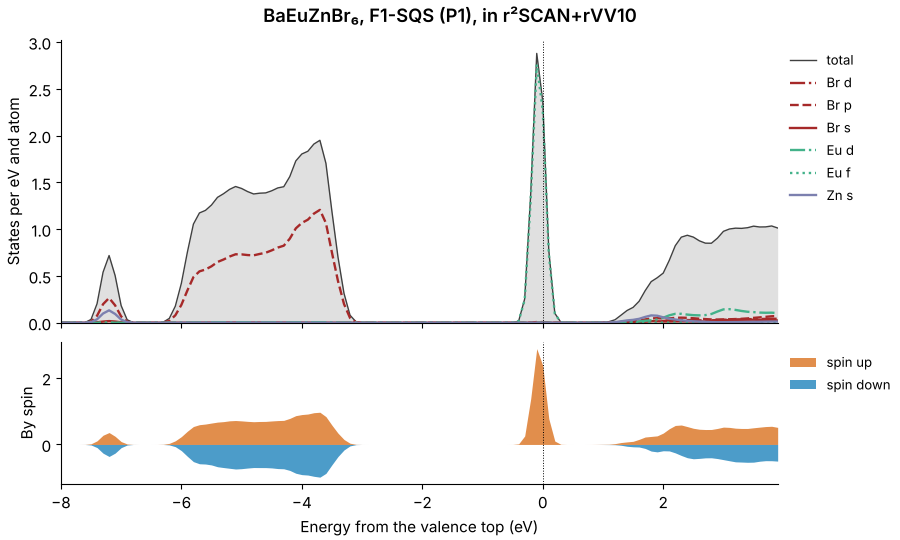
Density of states of F1-SQS, smeared by 0.1 eV. The gap on the k-mesh is 1.01 eV. The valence top has most weight on Eu f, and the conduction bottom on Zn s. No bands along a path were calculated for this cell of 54 atoms.

F2-1, one ordering of polymorph F2, has 36 atoms in the cell that was calculated.
Its relaxation, from the learned potential's structure, with the volume in Å³/atom, the pressure in GPa, the largest force in eV/Å and the energy in meV/atom above the last step's:
32.270 +0.20 0.077 +0.64
32.920 -0.29 0.076 +0.96
32.477 +0.15 0.034 +0.05
32.655 -0.12 0.019 +0.04
32.536 +0.24 0.026 -0.04
32.612 -0.06 0.010 0.00
32.565 +0.12 0.024 -0.03
32.585 -0.07 0.012 -0.02
32.405 +0.06 0.021 0.00
Relaxed:
P1; a 7.470, b 7.539, c 20.792, α 89.1, β 85.2, γ 89.4
Ba 0.631 0.490 0.764
Ba 0.213 0.002 0.406
Ba 0.063 0.254 0.081
Ba 0.714 0.502 0.405
Eu 0.131 0.990 0.758
Eu 0.672 0.994 0.586
Eu 0.171 0.494 0.584
Eu 0.563 0.752 0.084
Zn 0.436 0.345 0.208
Zn 0.839 0.912 0.274
Zn 0.194 0.657 0.955
Zn 0.706 0.088 0.891
Br 0.926 0.729 0.673
Br 0.925 0.196 0.311
Br 0.357 0.059 0.170
Br 0.803 0.811 0.843
Br 0.429 0.734 0.499
Br 0.272 0.931 0.003
Br 0.887 0.220 0.672
Br 0.727 0.451 0.169
Br 0.267 0.671 0.840
Br 0.042 0.699 0.318
Br 0.455 0.235 0.499
Br 0.734 0.075 0.005
Br 0.928 0.761 0.499
Br 0.897 0.577 0.998
Br 0.413 0.452 0.996
Br 0.954 0.261 0.498
Br 0.401 0.338 0.324
Br 0.429 0.167 0.847
Br 0.866 0.916 0.158
Br 0.415 0.766 0.673
Br 0.377 0.258 0.674
Br 0.241 0.568 0.164
Br 0.545 0.816 0.313
Br 0.942 0.289 0.847
Ba has 8 Br at 3.26–3.38 Å; Eu has 8 Br at 3.05–3.43 Å; Zn has 4 Br at 2.40–2.44 Å.
By those neighbours, the Ba polyhedra share edges with one another and form isolated groups and sheets; the Eu polyhedra share edges with one another and form isolated groups and sheets; no two Zn share an anion. All the bonds between cations and anions together form a three-dimensional network.

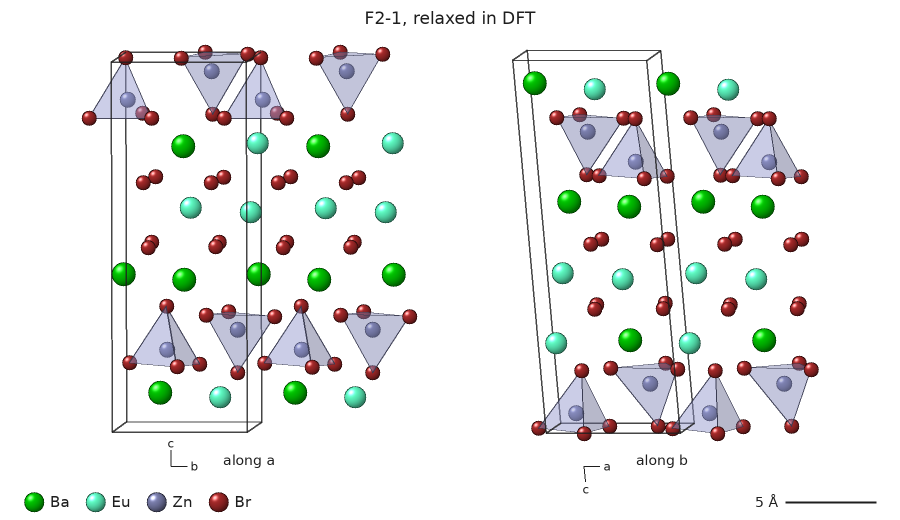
F2-1, relaxed in DFT, seen along a (left) and along b (right), with its conventional cell outlined. Polyhedra are drawn round Zn, and the bonds of Ba and Eu are left out.

Volume 32.40 Å³/atom. Energy +1.8 meV/atom above DFT's lowest, where the learned potential had +2.1 above its own lowest of these.
On the final k-mesh, 3×3×1, the largest force is 0.021 eV/Å.
The gap is 1.02 eV, and direct.
The valence top lies at k = (0.000, 0.000, 0.000) in the calculated cell's axes in the up spin, and is 98% Eu f. Its inverse masses along x, y and z are 0.07, 0.07 and 0.01 per electron mass.
The conduction bottom lies at k = (0.000, 0.000, 0.000) in the calculated cell's axes in the up spin, and is 40% Zn s, 29% Br s, 18% Br p and 4% Br d. Its inverse masses along x, y and z are 2.37, 2.23 and 2.55 per electron mass.
The net moment's size is 28.00 μB for the 36 atoms, with Eu 6.53 in the atoms' spheres.
The relaxation and the bands in r²SCAN+rVV10 took 9810 s on 60 CPU cores (Intel(R) Xeon(R) Processor).
The density of states per eV and atom, smeared by 0.1 eV, against the energy in eV from the valence top. An orbital's share counts only what lies in the atoms' spheres. Energies with no states are left out. Columns: total, Zn s, Br p, Ba d, Eu d, Eu f, up, down.
-7.6: 0.01 0.00 0.00 0.00 0.00 0.00 0.01 0.00
-7.4: 0.27 0.05 0.10 0.00 0.00 0.00 0.14 0.13
-7.2: 0.64 0.12 0.24 0.00 0.00 0.00 0.32 0.32
-7.0: 0.19 0.04 0.07 0.00 0.00 0.00 0.09 0.10
-6.2: 0.07 0.00 0.03 0.00 0.00 0.00 0.04 0.02
-6.0: 0.37 0.00 0.17 0.00 0.00 0.00 0.21 0.17
-5.8: 0.97 0.00 0.45 0.00 0.00 0.00 0.50 0.47
-5.6: 1.44 0.00 0.68 0.00 0.00 0.00 0.76 0.68
-5.4: 1.52 0.00 0.74 0.00 0.01 0.00 0.74 0.78
-5.2: 1.42 0.00 0.71 0.00 0.01 0.00 0.71 0.71
-5.0: 1.31 0.00 0.67 0.00 0.01 0.00 0.62 0.69
-4.8: 1.10 0.00 0.57 0.00 0.00 0.00 0.55 0.55
-4.6: 1.30 0.00 0.70 0.00 0.00 0.00 0.65 0.65
-4.4: 1.64 0.00 0.91 0.00 0.01 0.00 0.83 0.81
-4.2: 1.93 0.00 1.11 0.00 0.01 0.00 0.95 0.97
-4.0: 1.71 0.00 1.01 0.00 0.00 0.00 0.84 0.87
-3.8: 1.80 0.00 1.10 0.00 0.00 0.00 0.90 0.90
-3.6: 1.51 0.00 0.95 0.00 0.00 0.00 0.74 0.77
-3.4: 0.70 0.00 0.44 0.00 0.00 0.00 0.34 0.36
-3.2: 0.10 0.00 0.06 0.00 0.00 0.00 0.05 0.05
-0.4: 0.02 0.00 0.00 0.00 0.00 0.02 0.02 0.00
-0.2: 1.49 0.00 0.00 0.00 0.00 1.42 1.49 0.00
0.0: 2.26 0.00 0.01 0.00 0.00 2.17 2.26 0.00
0.2: 0.08 0.00 0.00 0.00 0.00 0.08 0.08 0.00
1.0: 0.02 0.00 0.00 0.00 0.00 0.00 0.01 0.01
1.2: 0.01 0.00 0.00 0.00 0.00 0.00 0.01 0.01
1.4: 0.11 0.02 0.01 0.00 0.00 0.00 0.08 0.03
1.6: 0.29 0.06 0.03 0.01 0.01 0.00 0.17 0.12
1.8: 0.46 0.08 0.05 0.02 0.03 0.00 0.27 0.19
2.0: 0.64 0.06 0.05 0.03 0.07 0.00 0.43 0.21
2.2: 0.76 0.03 0.04 0.05 0.09 0.00 0.49 0.26
2.4: 0.81 0.01 0.04 0.09 0.07 0.00 0.45 0.36
2.6: 0.90 0.01 0.04 0.09 0.09 0.00 0.48 0.43
2.8: 1.01 0.01 0.05 0.10 0.11 0.00 0.52 0.49
3.0: 0.92 0.01 0.03 0.09 0.13 0.00 0.52 0.40
3.2: 0.97 0.01 0.04 0.09 0.13 0.00 0.49 0.48
3.4: 1.06 0.01 0.05 0.11 0.13 0.00 0.48 0.58
3.6: 1.06 0.01 0.06 0.12 0.11 0.00 0.50 0.55
3.8: 1.02 0.01 0.07 0.12 0.10 0.00 0.54 0.48
4.0: 0.94 0.01 0.07 0.10 0.09 0.00 0.48 0.46

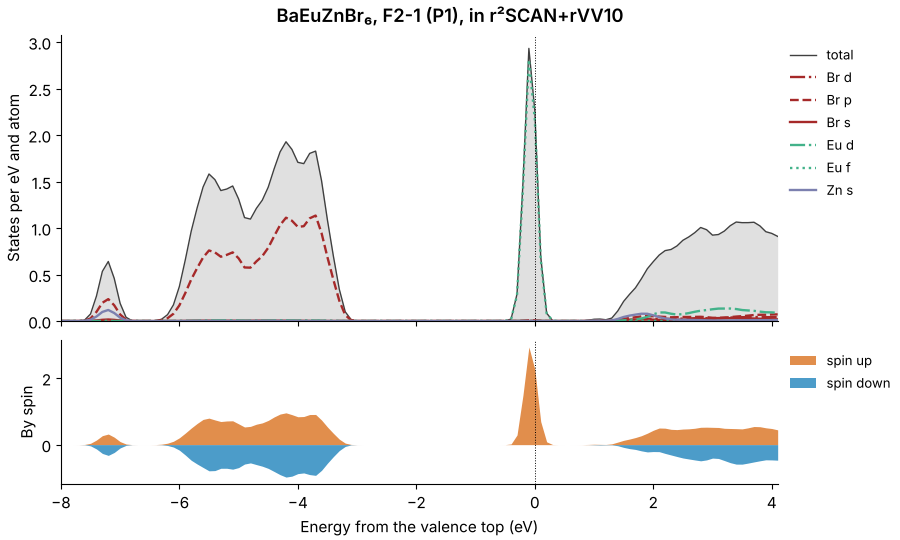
Density of states of F2-1, smeared by 0.1 eV. The gap on the k-mesh is 1.02 eV. The valence top has most weight on Eu f, and the conduction bottom on Zn s. No bands along a path were calculated for this cell of 36 atoms.

F2-14, an ordering of polymorph F2, has 36 atoms in the cell that was calculated.
Its relaxation, from the learned potential's structure, with the volume in Å³/atom, the pressure in GPa, the largest force in eV/Å and the energy in meV/atom above the last step's:
32.252 +0.20 0.075 +0.48
32.901 -0.29 0.073 +0.94
32.430 +0.03 0.020 0.00
Relaxed:
P1; a 7.473, b 7.513, c 20.871, α 89.0, β 85.2, γ 89.5
Ba 0.633 0.492 0.767
Ba 0.215 0.006 0.403
Ba 0.716 0.506 0.402
Ba 0.673 0.999 0.586
Eu 0.060 0.249 0.082
Eu 0.132 0.990 0.762
Eu 0.173 0.498 0.585
Eu 0.558 0.749 0.083
Zn 0.433 0.341 0.204
Zn 0.841 0.917 0.271
Zn 0.193 0.655 0.958
Zn 0.711 0.088 0.894
Br 0.923 0.735 0.675
Br 0.926 0.200 0.310
Br 0.343 0.059 0.166
Br 0.807 0.808 0.848
Br 0.433 0.740 0.496
Br 0.262 0.937 0.005
Br 0.903 0.238 0.675
Br 0.727 0.441 0.165
Br 0.271 0.672 0.844
Br 0.044 0.703 0.315
Br 0.445 0.252 0.495
Br 0.739 0.075 0.008
Br 0.943 0.752 0.496
Br 0.902 0.561 0.003
Br 0.404 0.442 0.000
Br 0.956 0.264 0.496
Br 0.405 0.339 0.320
Br 0.434 0.165 0.849
Br 0.865 0.924 0.155
Br 0.402 0.753 0.676
Br 0.383 0.256 0.676
Br 0.228 0.555 0.161
Br 0.546 0.819 0.309
Br 0.945 0.289 0.850
Ba has 8 Br at 3.22–3.37 Å; Eu has 8 Br at 3.11–3.31 Å; Zn has 4 Br at 2.40–2.43 Å.
By those neighbours, the Ba polyhedra share edges with one another and form sheets; the Eu polyhedra share edges with one another and form chains and sheets; no two Zn share an anion. All the bonds between cations and anions together form a three-dimensional network.

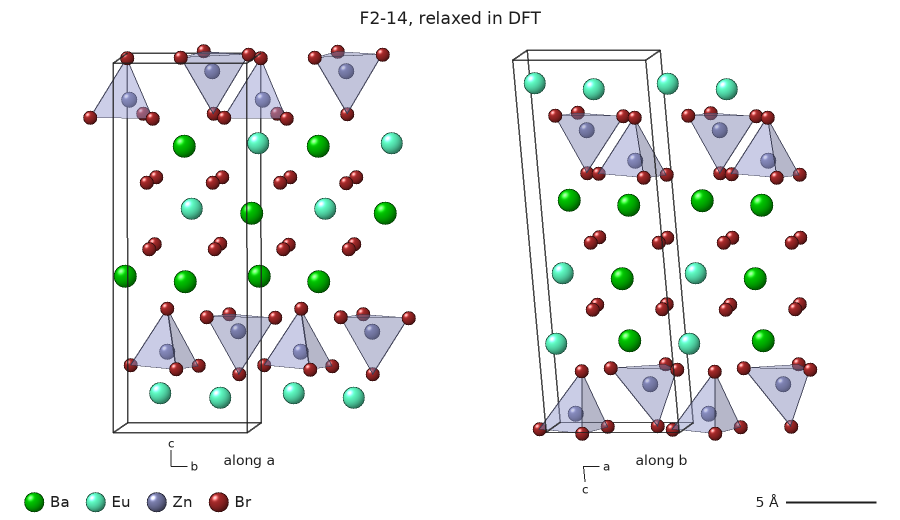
F2-14, relaxed in DFT, seen along a (left) and along b (right), with its conventional cell outlined. Polyhedra are drawn round Zn, and the bonds of Ba and Eu are left out.

Volume 32.43 Å³/atom. Energy +2.8 meV/atom above DFT's lowest, where the learned potential had +2.9 above its own lowest of these.
On the final k-mesh, 3×3×1, the largest force is 0.018 eV/Å.
The gap is 1.00 eV, and direct.
The valence top lies at k = (0.000, 0.000, 0.000) in the calculated cell's axes in the up spin, and is 98% Eu f. Its inverse masses along x, y and z are 0.04, 0.06 and 0.00 per electron mass.
The conduction bottom lies at k = (0.000, 0.000, 0.000) in the calculated cell's axes in the up spin, and is 38% Zn s, 31% Br s, 18% Br p, 3% Eu s and 3% Br d. Its inverse masses along x, y and z are 2.59, 2.47 and 2.23 per electron mass.
The net moment's size is 28.00 μB for the 36 atoms, with Eu 6.54 in the atoms' spheres.
The relaxation and the bands in r²SCAN+rVV10 took 5221 s on 60 CPU cores (Intel(R) Xeon(R) Processor).
The density of states per eV and atom, smeared by 0.1 eV, against the energy in eV from the valence top. An orbital's share counts only what lies in the atoms' spheres. Energies with no states are left out. Columns: total, Zn s, Br p, Ba d, Eu d, Eu f, up, down.
-7.6: 0.01 0.00 0.01 0.00 0.00 0.00 0.01 0.01
-7.4: 0.29 0.05 0.11 0.00 0.00 0.00 0.15 0.14
-7.2: 0.59 0.11 0.22 0.00 0.00 0.00 0.29 0.30
-7.0: 0.20 0.04 0.08 0.00 0.00 0.00 0.10 0.11
-6.8: 0.01 0.00 0.00 0.00 0.00 0.00 0.00 0.00
-6.2: 0.07 0.00 0.03 0.00 0.00 0.00 0.05 0.02
-6.0: 0.40 0.00 0.18 0.00 0.00 0.00 0.22 0.18
-5.8: 0.97 0.00 0.45 0.00 0.00 0.00 0.50 0.47
-5.6: 1.28 0.00 0.60 0.00 0.00 0.00 0.65 0.62
-5.4: 1.46 0.00 0.70 0.00 0.00 0.00 0.72 0.73
-5.2: 1.51 0.00 0.76 0.01 0.01 0.00 0.76 0.75
-5.0: 1.42 0.00 0.73 0.00 0.01 0.00 0.69 0.73
-4.8: 1.11 0.00 0.58 0.00 0.00 0.00 0.56 0.55
-4.6: 1.27 0.00 0.68 0.00 0.00 0.00 0.64 0.64
-4.4: 1.55 0.00 0.86 0.00 0.01 0.00 0.78 0.77
-4.2: 1.90 0.00 1.10 0.00 0.01 0.00 0.95 0.95
-4.0: 1.88 0.00 1.11 0.00 0.00 0.00 0.92 0.96
-3.8: 1.62 0.00 0.99 0.00 0.00 0.00 0.81 0.81
-3.6: 1.58 0.00 0.99 0.00 0.00 0.00 0.78 0.80
-3.4: 0.69 0.00 0.44 0.00 0.00 0.00 0.34 0.35
-3.2: 0.16 0.00 0.10 0.00 0.00 0.00 0.07 0.08
-0.4: 0.16 0.00 0.00 0.00 0.00 0.15 0.16 0.00
-0.2: 2.17 0.00 0.01 0.00 0.00 2.08 2.17 0.00
0.0: 1.51 0.00 0.01 0.00 0.00 1.45 1.51 0.00
0.2: 0.05 0.00 0.00 0.00 0.00 0.04 0.05 0.00
1.0: 0.02 0.00 0.00 0.00 0.00 0.00 0.01 0.01
1.2: 0.01 0.00 0.00 0.00 0.00 0.00 0.01 0.01
1.4: 0.10 0.02 0.01 0.00 0.00 0.00 0.07 0.03
1.6: 0.29 0.06 0.03 0.01 0.01 0.00 0.18 0.11
1.8: 0.51 0.08 0.05 0.02 0.04 0.00 0.31 0.20
2.0: 0.69 0.06 0.06 0.03 0.07 0.00 0.44 0.25
2.2: 0.75 0.03 0.05 0.05 0.09 0.00 0.50 0.25
2.4: 0.79 0.01 0.04 0.08 0.07 0.00 0.41 0.38
2.6: 0.89 0.01 0.04 0.09 0.09 0.00 0.46 0.43
2.8: 0.91 0.01 0.04 0.09 0.11 0.00 0.50 0.41
3.0: 0.96 0.01 0.03 0.09 0.13 0.00 0.55 0.41
3.2: 0.99 0.01 0.04 0.09 0.14 0.00 0.51 0.48
3.4: 0.98 0.01 0.04 0.09 0.13 0.00 0.46 0.53
3.6: 1.03 0.01 0.06 0.09 0.13 0.00 0.49 0.54
3.8: 1.03 0.01 0.07 0.11 0.11 0.00 0.51 0.52
4.0: 0.97 0.01 0.07 0.11 0.09 0.00 0.49 0.48

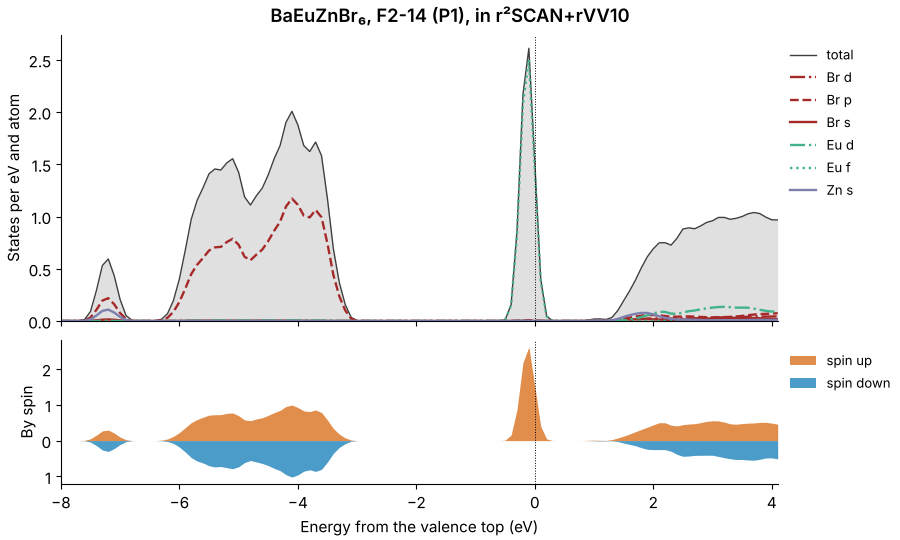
Density of states of F2-14, smeared by 0.1 eV. The gap on the k-mesh is 1.00 eV. The valence top has most weight on Eu f, and the conduction bottom on Zn s. No bands along a path were calculated for this cell of 36 atoms.

F2-31, an ordering of polymorph F2, has 36 atoms in the cell that was calculated.
Relaxed:
P1; a 7.473, b 7.517, c 20.848, α 89.1, β 85.2, γ 89.5
Ba 0.636 0.496 0.762
Ba 0.136 0.995 0.761
Ba 0.177 0.503 0.577
Ba 0.552 0.745 0.088
Eu 0.214 0.009 0.402
Eu 0.056 0.244 0.086
Eu 0.716 0.510 0.402
Eu 0.676 0.004 0.580
Zn 0.428 0.337 0.212
Zn 0.840 0.919 0.277
Zn 0.191 0.648 0.959
Zn 0.713 0.092 0.896
Br 0.910 0.746 0.670
Br 0.933 0.199 0.315
Br 0.333 0.058 0.173
Br 0.800 0.805 0.854
Br 0.443 0.746 0.483
Br 0.250 0.938 0.001
Br 0.894 0.237 0.665
Br 0.726 0.423 0.173
Br 0.276 0.659 0.845
Br 0.041 0.704 0.324
Br 0.463 0.234 0.489
Br 0.741 0.085 0.010
Br 0.929 0.778 0.491
Br 0.902 0.553 0.005
Br 0.388 0.427 0.002
Br 0.953 0.267 0.485
Br 0.412 0.331 0.328
Br 0.440 0.174 0.849
Br 0.874 0.921 0.161
Br 0.421 0.762 0.665
Br 0.403 0.254 0.670
Br 0.214 0.541 0.169
Br 0.545 0.813 0.312
Br 0.935 0.303 0.850
Ba has 8 Br at 3.22–3.37 Å; Eu has 8 Br at 3.05–3.41 Å; Zn has 4 Br at 2.40–2.44 Å.
By those neighbours, the Ba polyhedra share edges with one another and form isolated groups and sheets; the Eu polyhedra share edges with one another and form isolated groups and sheets; no two Zn share an anion. All the bonds between cations and anions together form a three-dimensional network.
Volume 32.41 Å³/atom. Energy +3.9 meV/atom above DFT's lowest, where the learned potential had +3.4 above its own lowest of these.
On the final k-mesh, 3×3×1, the largest force is 0.036 eV/Å.
The gap is 0.98 eV, and direct.
The valence top lies at k = (0.000, 0.000, 0.000) in the calculated cell's axes in the up spin, and is 98% Eu f. Its inverse masses along x, y and z are 0.04, 0.04 and -0.01 per electron mass.
The conduction bottom lies at k = (0.000, 0.000, 0.000) in the calculated cell's axes in the up spin, and is 39% Zn s, 30% Br s, 17% Br p, 4% Br d and 3% Eu d. Its inverse masses along x, y and z are 2.39, 2.39 and 2.61 per electron mass.
The net moment's size is 28.00 μB for the 36 atoms, with Eu 6.53 in the atoms' spheres.
The relaxation and the bands in r²SCAN+rVV10 took 8056 s on 60 CPU cores (Intel(R) Xeon(R) Processor).

F2-58, an ordering of polymorph F2, has 36 atoms in the cell that was calculated.
Relaxed:
P1; a 7.469, b 7.524, c 20.893, α 89.2, β 85.4, γ 89.6
Ba 0.636 0.493 0.762
Ba 0.057 0.249 0.083
Ba 0.675 0.000 0.581
Ba 0.555 0.748 0.086
Eu 0.214 0.005 0.406
Eu 0.715 0.507 0.405
Eu 0.135 0.992 0.757
Eu 0.175 0.499 0.580
Zn 0.433 0.339 0.214
Zn 0.836 0.917 0.281
Zn 0.190 0.654 0.952
Zn 0.711 0.090 0.889
Br 0.926 0.734 0.670
Br 0.928 0.197 0.321
Br 0.345 0.056 0.176
Br 0.809 0.812 0.843
Br 0.429 0.736 0.491
Br 0.257 0.936 0.998
Br 0.905 0.237 0.671
Br 0.728 0.436 0.176
Br 0.271 0.671 0.839
Br 0.040 0.702 0.325
Br 0.452 0.248 0.490
Br 0.732 0.083 0.003
Br 0.940 0.756 0.492
Br 0.896 0.569 0.997
Br 0.396 0.440 0.994
Br 0.963 0.269 0.491
Br 0.410 0.329 0.330
Br 0.435 0.166 0.843
Br 0.868 0.918 0.165
Br 0.405 0.756 0.672
Br 0.384 0.259 0.671
Br 0.227 0.552 0.171
Br 0.544 0.813 0.320
Br 0.946 0.291 0.846
Ba has 8 Br at 3.20–3.41 Å; Eu has 8 Br at 3.10–3.31 Å; Zn has 4 Br at 2.40–2.43 Å.
By those neighbours, the Ba polyhedra share edges with one another and form chains and sheets; the Eu polyhedra share edges with one another and form sheets; no two Zn share an anion. All the bonds between cations and anions together form a three-dimensional network.
Volume 32.51 Å³/atom. Energy +4.8 meV/atom above DFT's lowest, where the learned potential had +4.3 above its own lowest of these.
On the final k-mesh, 3×3×1, the largest force is 0.023 eV/Å.
The gap is 1.03 eV, and direct.
The valence top lies at k = (0.000, 0.000, 0.000) in the calculated cell's axes in the up spin, and is 98% Eu f. Its inverse masses along x, y and z are 0.04, 0.05 and 0.00 per electron mass.
The conduction bottom lies at k = (0.000, 0.000, 0.000) in the calculated cell's axes in the up spin, and is 38% Zn s, 30% Br s, 16% Br p, 4% Br d and 4% Eu d. Its inverse masses along x, y and z are 2.48, 2.33 and 2.56 per electron mass.
The net moment's size is 28.00 μB for the 36 atoms, with Eu 6.54 in the atoms' spheres.
The relaxation and the bands in r²SCAN+rVV10 took 7845 s on 60 CPU cores (AMD EPYC).

F3-1, one ordering of polymorph F3, has 36 atoms in the cell that was calculated.
Its relaxation, from the learned potential's structure, with the volume in Å³/atom, the pressure in GPa, the largest force in eV/Å and the energy in meV/atom above the last step's:
31.999 +0.17 0.065 +0.47
32.643 -0.35 0.065 +0.89
32.191 +0.03 0.022 0.00
Relaxed:
P1; a 7.499, b 7.508, c 20.728, α 94.6, β 94.9, γ 90.5
Ba 0.886 0.167 0.732
Ba 0.973 0.248 0.094
Ba 0.309 0.594 0.421
Ba 0.473 0.747 0.094
Eu 0.388 0.668 0.738
Eu 0.811 0.096 0.418
Eu 0.930 0.707 0.913
Eu 0.430 0.207 0.913
Zn 0.186 0.970 0.294
Zn 0.600 0.372 0.227
Zn 0.349 0.131 0.577
Zn 0.847 0.632 0.576
Br 0.089 0.261 0.332
Br 0.050 0.810 0.654
Br 0.180 0.951 0.823
Br 0.684 0.078 0.187
Br 0.513 0.276 0.499
Br 0.201 0.977 0.999
Br 0.974 0.776 0.338
Br 0.635 0.423 0.823
Br 0.305 0.460 0.189
Br 0.207 0.332 0.654
Br 0.667 0.796 0.498
Br 0.701 0.977 0.999
Br 0.993 0.430 0.500
Br 0.701 0.476 0.998
Br 0.201 0.476 0.999
Br 0.148 0.952 0.500
Br 0.683 0.487 0.654
Br 0.161 0.936 0.177
Br 0.671 0.915 0.824
Br 0.626 0.398 0.343
Br 0.483 0.889 0.332
Br 0.145 0.459 0.825
Br 0.529 0.965 0.653
Br 0.801 0.574 0.182
Ba has 8 Br at 3.27–3.34 Å; Eu has 8 Br at 3.07–3.39 Å; Zn has 4 Br at 2.40–2.43 Å.
By those neighbours, the Ba polyhedra share edges with one another and form isolated groups and sheets; the Eu polyhedra share edges with one another and form isolated groups and sheets; no two Zn share an anion. All the bonds between cations and anions together form a three-dimensional network.

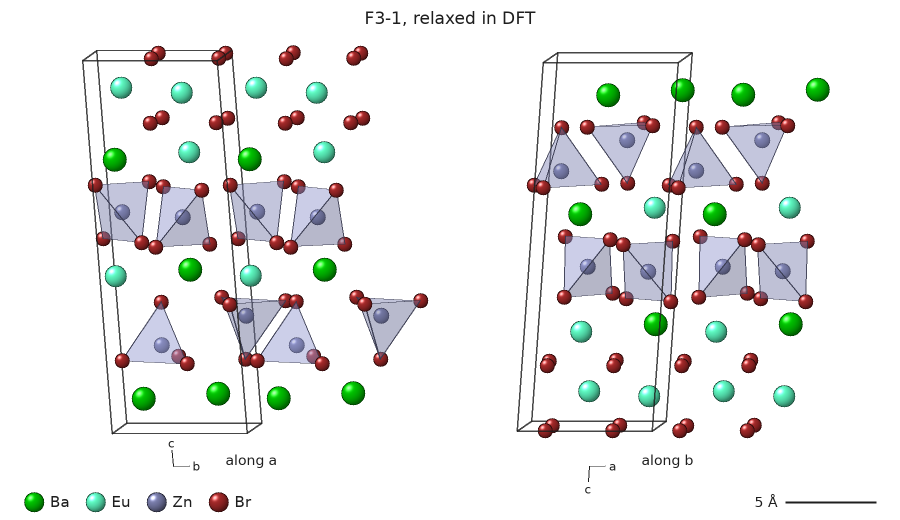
F3-1, relaxed in DFT, seen along a (left) and along b (right), with its conventional cell outlined. Polyhedra are drawn round Zn, and the bonds of Ba and Eu are left out.

Volume 32.19 Å³/atom. Energy +3.0 meV/atom above DFT's lowest, where the learned potential had +3.3 above its own lowest of these.
On the final k-mesh, 3×3×1, the largest force is 0.022 eV/Å.
The gap is 1.01 eV, and direct.
The valence top lies at k = (0.000, 0.000, 0.000) in the calculated cell's axes in the up spin, and is 98% Eu f. Its inverse masses along x, y and z are 0.13, 0.13 and 0.01 per electron mass.
The conduction bottom lies at k = (0.000, 0.000, 0.000) in the calculated cell's axes in the up spin, and is 40% Zn s, 29% Br s, 18% Br p and 4% Br d. Its inverse masses along x, y and z are 2.18, 2.14 and 2.58 per electron mass.
The net moment's size is 28.00 μB for the 36 atoms, with Eu 6.53 to 6.54 in the atoms' spheres.
The relaxation and the bands in r²SCAN+rVV10 took 6199 s on 60 CPU cores (AMD EPYC).
The density of states per eV and atom, smeared by 0.1 eV, against the energy in eV from the valence top. An orbital's share counts only what lies in the atoms' spheres. Energies with no states are left out. Columns: total, Zn s, Br p, Ba d, Eu d, Eu f, up, down.
-7.6: 0.03 0.01 0.01 0.00 0.00 0.00 0.02 0.01
-7.4: 0.27 0.05 0.10 0.00 0.00 0.00 0.14 0.13
-7.2: 0.57 0.10 0.21 0.00 0.00 0.00 0.28 0.28
-7.0: 0.23 0.04 0.09 0.00 0.00 0.00 0.11 0.12
-6.8: 0.01 0.00 0.00 0.00 0.00 0.00 0.00 0.00
-6.2: 0.09 0.00 0.04 0.00 0.00 0.00 0.05 0.03
-6.0: 0.44 0.00 0.20 0.00 0.00 0.00 0.25 0.19
-5.8: 1.04 0.00 0.48 0.00 0.00 0.00 0.52 0.52
-5.6: 1.32 0.00 0.63 0.00 0.00 0.00 0.69 0.63
-5.4: 1.48 0.00 0.72 0.00 0.01 0.00 0.73 0.75
-5.2: 1.37 0.00 0.69 0.00 0.01 0.00 0.68 0.69
-5.0: 1.28 0.00 0.66 0.00 0.01 0.00 0.62 0.66
-4.8: 1.26 0.00 0.66 0.00 0.00 0.00 0.63 0.63
-4.6: 1.25 0.00 0.67 0.00 0.00 0.00 0.62 0.63
-4.4: 1.53 0.00 0.85 0.00 0.00 0.00 0.78 0.75
-4.2: 1.97 0.00 1.13 0.00 0.01 0.00 0.98 0.98
-4.0: 1.75 0.00 1.03 0.00 0.00 0.00 0.85 0.90
-3.8: 1.79 0.00 1.10 0.00 0.00 0.00 0.90 0.89
-3.6: 1.31 0.00 0.82 0.00 0.00 0.00 0.64 0.67
-3.4: 0.64 0.00 0.41 0.00 0.00 0.00 0.31 0.32
-3.2: 0.36 0.00 0.24 0.00 0.00 0.00 0.18 0.18
-3.0: 0.02 0.00 0.02 0.00 0.00 0.00 0.01 0.01
-0.4: 0.03 0.00 0.00 0.00 0.00 0.03 0.03 0.00
-0.2: 1.68 0.00 0.00 0.00 0.00 1.61 1.68 0.00
0.0: 2.07 0.00 0.01 0.00 0.00 1.99 2.07 0.00
0.2: 0.06 0.00 0.00 0.00 0.00 0.06 0.06 0.00
1.0: 0.02 0.00 0.00 0.00 0.00 0.00 0.01 0.01
1.2: 0.03 0.01 0.00 0.00 0.00 0.00 0.02 0.01
1.4: 0.20 0.04 0.02 0.01 0.01 0.00 0.13 0.07
1.6: 0.34 0.07 0.04 0.01 0.01 0.00 0.18 0.16
1.8: 0.41 0.06 0.04 0.02 0.03 0.00 0.24 0.17
2.0: 0.58 0.05 0.04 0.03 0.07 0.00 0.40 0.17
2.2: 0.79 0.03 0.05 0.06 0.09 0.00 0.50 0.28
2.4: 0.75 0.01 0.04 0.08 0.07 0.00 0.40 0.35
2.6: 0.82 0.01 0.03 0.08 0.09 0.00 0.45 0.37
2.8: 0.93 0.01 0.04 0.10 0.11 0.00 0.55 0.38
3.0: 1.09 0.01 0.04 0.11 0.15 0.00 0.62 0.48
3.2: 0.99 0.01 0.03 0.09 0.12 0.00 0.43 0.56
3.4: 1.03 0.01 0.04 0.10 0.12 0.00 0.43 0.60
3.6: 1.01 0.01 0.05 0.11 0.11 0.00 0.51 0.50
3.8: 1.07 0.01 0.07 0.12 0.11 0.00 0.58 0.50
4.0: 0.96 0.01 0.07 0.11 0.09 0.00 0.48 0.49

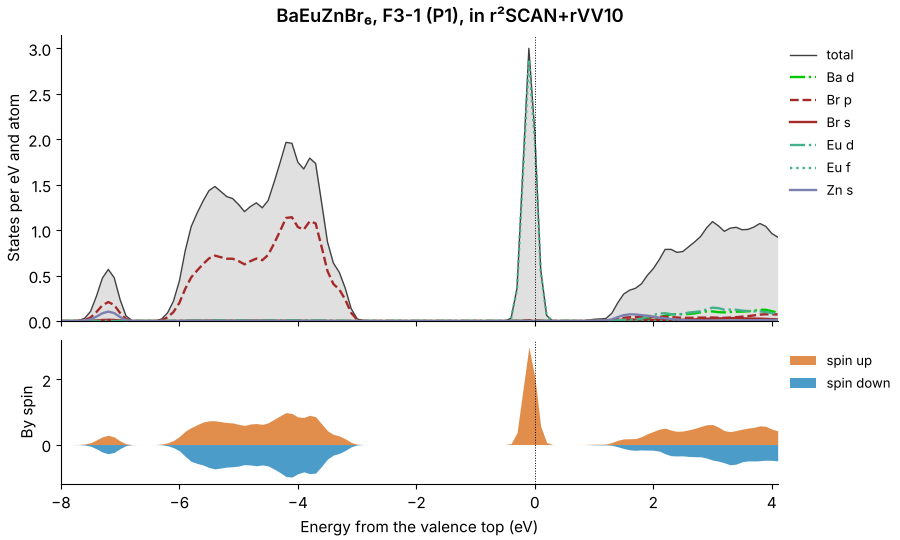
Density of states of F3-1, smeared by 0.1 eV. The gap on the k-mesh is 1.01 eV. The valence top has most weight on Eu f, and the conduction bottom on Zn s. No bands along a path were calculated for this cell of 36 atoms.
